# Inelastic neutron scattering: Nb2V6SnO21, polymorph S2389

The nominal charges in Nb2V6SnO21 are Nb +5, V +5, Sn +2 and O -2.

The phonons here are calculated in the learned interatomic potential that was used for the structure search.

A neutron that creates a phonon loses that phonon's energy, so the scattering at each momentum transfer Q maps the spectrum. For one mode of angular frequency ω and eigenvector e, the strength is |Σ b·exp(−Q·U·Q/2)·(Q·e)/√m|²·(n + 1)·ħ/(2ω). Σ runs over the primitive cell's N atoms, b is the natural element's coherent scattering length in pymatgen's table, U the atom's mean square displacement, m its mass and n the mode's occupation. The dynamical matrix is taken at Q with the atoms' positions in its phases, so e already holds the phase factor through which the atoms interfere. S(Q, E) is the sum of the strengths in an energy bin, averaged over the directions of Q, and divided by N and by the bin's width. Modes under 0.1 THz are left out.

## Polymorph S2389

The phonons are the learned potential's, from a supercell of 2940 atoms. In each of 40 shells of Q, 0.25 1/Å thick, 100 vectors were drawn at random. The table gives S(Q, E) in thousandths of fm² per meV and atom, averaged over ranges of Q in 1/Å. Empty rows are skipped. Below the optical modes the scattering comes from few of the vectors, and is the least sure. Warming fills the low modes, but its thermal factor also weakens every one-phonon line, so the warm spectrum can lie under the cold one at high energies.

| Energy (meV) | 20 K, Q 0 to 2 | 20 K, Q 2 to 4 | 20 K, Q 4 to 6 | 20 K, Q 6 to 8 | 20 K, Q 8 to 10 | 300 K, Q 2 to 10 |
| --- | --- | --- | --- | --- | --- | --- |
| 0.0 to 2.6 | 0.1 | 3.2 | 0.8 | 10.2 | 18.4 | 52.5 |
| 2.6 to 5.2 | 0.5 | 5.6 | 13.3 | 23.1 | 42.2 | 83.3 |
| 5.2 to 7.8 | 1.4 | 22.1 | 58.8 | 110.6 | 144.3 | 225.8 |
| 7.8 to 10.4 | 1.8 | 31.2 | 80.1 | 149.8 | 196.5 | 243.0 |
| 10.4 to 13.0 | 1.7 | 28.7 | 74.3 | 141.7 | 181.5 | 181.8 |
| 13.0 to 15.6 | 1.6 | 27.0 | 72.5 | 123.2 | 174.1 | 144.3 |
| 15.6 to 18.2 | 1.4 | 23.0 | 61.1 | 104.7 | 156.5 | 109.8 |
| 18.2 to 20.8 | 1.5 | 21.4 | 53.4 | 91.7 | 135.8 | 86.2 |
| 20.8 to 23.4 | 1.4 | 18.5 | 46.0 | 77.8 | 113.7 | 67.5 |
| 23.4 to 26.0 | 1.7 | 18.5 | 45.1 | 82.8 | 114.7 | 63.8 |
| 26.0 to 28.6 | 2.3 | 21.7 | 53.2 | 91.5 | 130.5 | 68.3 |
| 28.6 to 31.2 | 1.9 | 13.8 | 37.3 | 63.9 | 90.1 | 45.2 |
| 31.2 to 33.8 | 1.5 | 11.1 | 28.8 | 49.5 | 71.5 | 34.0 |
| 33.8 to 36.4 | 2.0 | 14.0 | 32.3 | 60.3 | 84.1 | 38.8 |
| 36.4 to 39.0 | 2.5 | 14.0 | 35.0 | 59.5 | 88.7 | 38.6 |
| 39.0 to 41.6 | 2.3 | 11.3 | 29.5 | 50.6 | 73.6 | 31.7 |
| 41.6 to 44.2 | 2.3 | 10.6 | 26.7 | 48.1 | 67.2 | 29.0 |
| 44.2 to 46.8 | 1.6 | 7.1 | 18.0 | 33.7 | 46.3 | 19.9 |
| 46.8 to 49.4 | 1.8 | 8.8 | 22.0 | 39.5 | 55.7 | 24.0 |
| 49.4 to 52.0 | 1.3 | 6.5 | 16.2 | 27.8 | 41.2 | 17.3 |
| 52.0 to 54.6 | 1.0 | 4.9 | 12.3 | 22.1 | 33.1 | 13.6 |
| 54.6 to 57.2 | 0.9 | 4.0 | 10.2 | 18.1 | 26.9 | 11.1 |
| 57.2 to 59.8 | 0.6 | 2.9 | 7.1 | 12.4 | 18.5 | 7.6 |
| 59.8 to 62.4 | 0.3 | 1.7 | 4.4 | 7.5 | 11.2 | 4.5 |
| 62.4 to 65.0 | 0.4 | 1.7 | 4.1 | 7.7 | 10.5 | 4.4 |
| 65.0 to 67.6 | 0.1 | 0.7 | 1.9 | 2.9 | 4.8 | 1.9 |
| 70.2 to 72.8 | 0.0 | 0.0 | 0.0 | 0.1 | 0.0 | 0.0 |
| 72.8 to 75.4 | 0.1 | 0.8 | 1.9 | 3.5 | 4.9 | 1.9 |
| 75.4 to 78.0 | 0.0 | 0.5 | 1.2 | 2.5 | 3.1 | 1.3 |
| 78.0 to 80.6 | 0.1 | 1.4 | 3.6 | 5.9 | 8.7 | 3.5 |
| 80.6 to 83.2 | 0.1 | 1.1 | 2.9 | 4.8 | 8.0 | 2.9 |
| 83.2 to 85.8 | 0.1 | 0.6 | 1.8 | 3.2 | 4.9 | 1.9 |
| 85.8 to 88.4 | 0.0 | 0.4 | 1.0 | 1.5 | 2.6 | 1.0 |
| 88.4 to 91.0 | 0.1 | 1.2 | 3.2 | 5.6 | 8.6 | 3.2 |
| 91.0 to 93.6 | 0.1 | 1.4 | 3.7 | 6.9 | 9.7 | 3.8 |
| 93.6 to 96.2 | 0.1 | 1.6 | 4.3 | 7.9 | 11.4 | 4.4 |
| 96.2 to 98.8 | 0.2 | 1.8 | 4.5 | 7.9 | 11.9 | 4.5 |
| 98.8 to 101.4 | 0.1 | 1.4 | 3.7 | 5.8 | 9.6 | 3.5 |
| 101.4 to 104.0 | 0.1 | 0.8 | 2.2 | 3.7 | 5.5 | 2.1 |
| 104.0 to 106.6 | 0.1 | 1.5 | 3.9 | 7.0 | 10.2 | 3.9 |
| 106.6 to 109.2 | 0.1 | 1.1 | 3.0 | 5.2 | 7.7 | 2.9 |
| 109.2 to 111.8 | 0.0 | 0.1 | 0.3 | 0.6 | 0.9 | 0.3 |
| 111.8 to 114.4 | 0.1 | 0.4 | 1.0 | 1.8 | 2.3 | 1.0 |
| 114.4 to 117.0 | 0.5 | 2.3 | 5.9 | 10.7 | 17.3 | 6.2 |
| 117.0 to 119.6 | 0.8 | 2.5 | 6.5 | 12.3 | 18.1 | 6.7 |
| 119.6 to 122.2 | 0.8 | 2.6 | 6.5 | 11.1 | 17.6 | 6.4 |
| 122.2 to 124.8 | 0.4 | 1.6 | 4.1 | 7.2 | 10.0 | 3.9 |
| 124.8 to 127.4 | 0.4 | 1.5 | 4.1 | 7.1 | 10.6 | 4.0 |
| 127.4 to 130.0 | 0.0 | 0.0 | 0.1 | 0.1 | 0.1 | 0.1 |

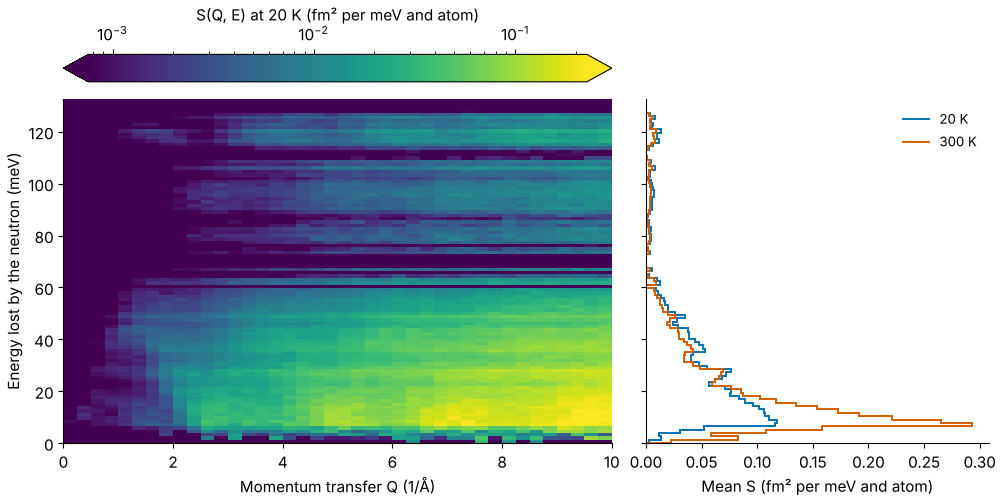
The coherent one-phonon scattering by a powder of S2389 at 20 K (left, on a logarithmic scale), and its mean over Q from 2 to 10 1/Å at two temperatures (right). The speckle comes from sampling 100 vectors in each shell of Q.

These are the peaks of the mean spectrum at 20 K. A peak is a bin, 1.30 meV wide, that stands over three combined standard errors above the dip between it and any higher one. The search starts after the first bin that lies wholly above 0.1 THz, and at most the ten highest are listed.

| Energy (meV) | THz | S (fm² per meV and atom) | Standard error of S over ten batches of directions |
| --- | --- | --- | --- |
| 8.5 | 2.04 | 0.1181 | ±0.0020 |
| 28.0 | 6.76 | 0.0761 | ±0.0014 |
| 35.8 | 8.65 | 0.0528 | ±0.0010 |
| 48.8 | 11.79 | 0.0347 | ±0.0006 |
| 61.8 | 14.93 | 0.0122 | ±0.0003 |
| 95.6 | 23.11 | 0.0070 | ±0.0002 |
| 106.0 | 25.62 | 0.0078 | ±0.0002 |
| 116.4 | 28.14 | 0.0115 | ±0.0003 |
| 120.3 | 29.08 | 0.0133 | ±0.0002 |
| 125.5 | 30.34 | 0.0078 | ±0.0001 |

## Limits

The bars cover the sampling alone. Incoherent scattering, absorption, scattering by several phonons and the modes' widths are left out, as is which Q and E an instrument can reach. No separate long-range electric term is added to the phonons, so the splitting of longitudinal from transverse optical modes is missing at Γ and rough near it. The potential has no spins, and magnetic scattering is left out.
